# Thermoelectric transport: Ca2Mn2Al6Fe5HgO20, polymorph F1

The bands are VASP's, in r²SCAN, with a Hubbard U where the polymorph has one.

The nominal charges in Ca2Mn2Al6Fe5HgO20 are Ca +2, Mn +3, Al +3, Fe +2, Hg +2 and O -2.

## Thermoelectric transport in Ca2Mn2Al6Fe5HgO20 (F1)

The values are those of one ordering, F1-2, which stands for 95% of the polymorph at 300 K. The other orderings are left out, and so is the scattering by disorder. The bands, and any rates of scattering, are those of the calculation of the carriers.

### From the bands alone

The Seebeck coefficient S is the mean entropy that a carrier takes with it, over its charge. It depends on how the time between collisions changes with energy, and not on its size, so with few carriers, all of one kind, the bands nearly settle it. Rigid bands are filled to each doping. Two simple models show how much it hangs on the scattering: one time for all carriers, and a rate in proportion to the density of states, as sound waves give. σ/τ is the conductivity for each second of that one time. A mean S is tr(σS)/tr σ, in which each direction counts by its conductivity, so off-diagonal terms can put it outside the three entries shown. The second model's rate can turn the sign of S, which is that model's doing and no prediction. Where heat excites about as many carriers as the doping gives, electrons and holes cancel in S, which then hangs on the gap and on the ratio of their times.

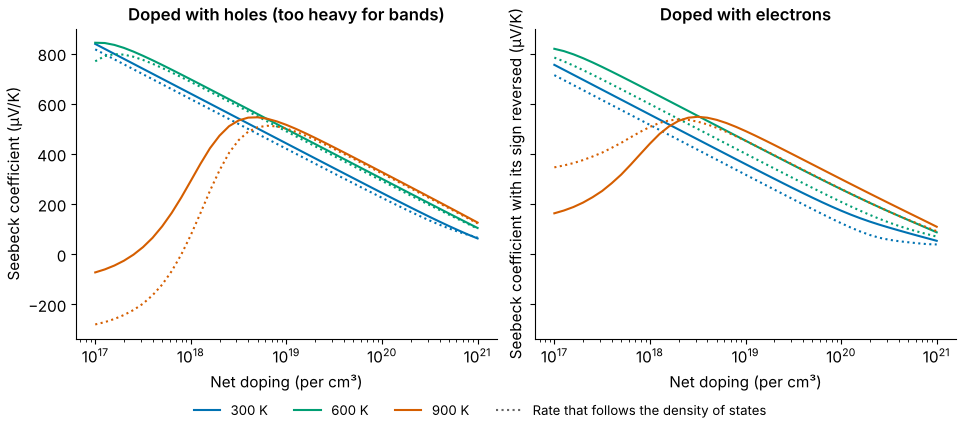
The Seebeck coefficient of Ca2Mn2Al6Fe5HgO20 (F1) from its bands alone, for grains side by side. Solid lines give every carrier the same time between collisions, and dotted ones a rate of scattering in proportion to the density of states. Where the carriers are too heavy for bands, the values are only formal.

With holes, which are too heavy for band transport, so that these are formal values, BoltzTraP2's sums give the following, with S in μV/K:

| T (K) | Net doping per cm³ | Fermi level into the band (eV) | S xx | S yy | S zz | Mean S | Mean S in the second model | σ/τ (S/(m s)) |
| --- | --- | --- | --- | --- | --- | --- | --- | --- |
| 300 | 10¹⁷ | −0.201 | +836 | +844 | +797 | +838 | +817 | 8.14×10¹⁴ |
| 300 | 3×10¹⁷ | −0.173 | +741 | +749 | +702 | +744 | +722 | 2.44×10¹⁵ |
| 300 | 10¹⁸ | −0.142 | +637 | +646 | +598 | +640 | +618 | 8.13×10¹⁵ |
| 300 | 3×10¹⁸ | −0.113 | +543 | +551 | +504 | +545 | +524 | 2.44×10¹⁶ |
| 300 | 10¹⁹ | −0.082 | +439 | +447 | +400 | +442 | +420 | 8.11×10¹⁶ |
| 300 | 3×10¹⁹ | −0.052 | +345 | +353 | +306 | +347 | +326 | 2.42×10¹⁷ |
| 300 | 10²⁰ | −0.018 | +242 | +250 | +205 | +244 | +225 | 7.86×10¹⁷ |
| 300 | 3×10²⁰ | +0.020 | +150 | +158 | +115 | +153 | +138 | 2.20×10¹⁸ |
| 300 | 10²¹ | +0.085 | +59 | +70 | +3 | +63 | +66 | 5.80×10¹⁸ |
| 600 | 10¹⁷ | −0.445 | +837 | +853 | +848 | +843 | +769 | 6.55×10¹⁴ |
| 600 | 3×10¹⁷ | −0.390 | +790 | +803 | +756 | +795 | +778 | 1.89×10¹⁵ |
| 600 | 10¹⁸ | −0.327 | +692 | +705 | +652 | +697 | +687 | 6.27×10¹⁵ |
| 600 | 3×10¹⁸ | −0.270 | +598 | +611 | +558 | +603 | +593 | 1.88×10¹⁶ |
| 600 | 10¹⁹ | −0.208 | +494 | +507 | +454 | +499 | +490 | 6.26×10¹⁶ |
| 600 | 3×10¹⁹ | −0.150 | +400 | +412 | +359 | +404 | +395 | 1.87×10¹⁷ |
| 600 | 10²⁰ | −0.085 | +296 | +309 | +255 | +301 | +292 | 6.13×10¹⁷ |
| 600 | 3×10²⁰ | −0.020 | +201 | +215 | +159 | +206 | +200 | 1.76×10¹⁸ |
| 600 | 10²¹ | +0.072 | +98 | +114 | +57 | +105 | +102 | 5.04×10¹⁸ |
| 900 | 10¹⁷ | −0.551 | −81 | −56 | +705 | −72 | −280 | 8.59×10¹⁵ |
| 900 | 3×10¹⁷ | −0.540 | +11 | +39 | +702 | +21 | −204 | 8.53×10¹⁵ |
| 900 | 10¹⁸ | −0.504 | +282 | +311 | +678 | +293 | +77 | 9.59×10¹⁵ |
| 900 | 3×10¹⁸ | −0.439 | +521 | +542 | +614 | +530 | +445 | 1.73×10¹⁶ |
| 900 | 10¹⁹ | −0.349 | +509 | +525 | +516 | +516 | +501 | 5.20×10¹⁶ |
| 900 | 3×10¹⁹ | −0.263 | +424 | +440 | +423 | +430 | +424 | 1.54×10¹⁷ |
| 900 | 10²⁰ | −0.167 | +321 | +337 | +321 | +327 | +322 | 5.06×10¹⁷ |
| 900 | 3×10²⁰ | −0.074 | +225 | +242 | +232 | +232 | +228 | 1.46×10¹⁸ |
| 900 | 10²¹ | +0.048 | +118 | +137 | +161 | +126 | +123 | 4.29×10¹⁸ |

With four different tenths of the k-points left out of the fit, the mean S at 300 K and 10¹⁹ holes per cm³ is +441.8, +441.9, +441.6 and +441.5.

With electrons, BoltzTraP2's sums give the following, with S in μV/K:

| T (K) | Net doping per cm³ | Fermi level into the band (eV) | S xx | S yy | S zz | Mean S | Mean S in the second model | σ/τ (S/(m s)) |
| --- | --- | --- | --- | --- | --- | --- | --- | --- |
| 300 | 10¹⁷ | −0.172 | −748 | −771 | −688 | −755 | −714 | 9.90×10¹⁴ |
| 300 | 3×10¹⁷ | −0.144 | −654 | −676 | −593 | −660 | −619 | 2.97×10¹⁵ |
| 300 | 10¹⁸ | −0.113 | −550 | −573 | −489 | −557 | −515 | 9.90×10¹⁵ |
| 300 | 3×10¹⁸ | −0.084 | −455 | −478 | −395 | −462 | −421 | 2.97×10¹⁶ |
| 300 | 10¹⁹ | −0.052 | −352 | −375 | −292 | −359 | −317 | 9.84×10¹⁶ |
| 300 | 3×10¹⁹ | −0.020 | −260 | −283 | −200 | −267 | −223 | 2.92×10¹⁷ |
| 300 | 10²⁰ | +0.021 | −165 | −190 | −113 | −174 | −124 | 9.31×10¹⁷ |
| 300 | 3×10²⁰ | +0.074 | −102 | −120 | −65 | −109 | −59 | 2.54×10¹⁸ |
| 300 | 10²¹ | +0.171 | −53 | −52 | −28 | −54 | −39 | 7.33×10¹⁸ |
| 600 | 10¹⁷ | −0.394 | −812 | −830 | +21 | −819 | −784 | 8.70×10¹⁴ |
| 600 | 3×10¹⁷ | −0.338 | −743 | −763 | −552 | −751 | −701 | 2.54×10¹⁵ |
| 600 | 10¹⁸ | −0.276 | −643 | −663 | −581 | −650 | −599 | 8.42×10¹⁵ |
| 600 | 3×10¹⁸ | −0.219 | −548 | −569 | −499 | −556 | −504 | 2.52×10¹⁶ |
| 600 | 10¹⁹ | −0.156 | −445 | −465 | −398 | −453 | −401 | 8.39×10¹⁶ |
| 600 | 3×10¹⁹ | −0.097 | −352 | −371 | −306 | −359 | −307 | 2.50×10¹⁷ |
| 600 | 10²⁰ | −0.029 | −252 | −270 | −211 | −259 | −209 | 8.17×10¹⁷ |
| 600 | 3×10²⁰ | +0.045 | −168 | −182 | −142 | −174 | −130 | 2.33×10¹⁸ |
| 600 | 10²¹ | +0.162 | −84 | −92 | −118 | −87 | −70 | 6.82×10¹⁸ |
| 900 | 10¹⁷ | −0.484 | −170 | −149 | +706 | −163 | −346 | 8.82×10¹⁵ |
| 900 | 3×10¹⁷ | −0.473 | −251 | −234 | +704 | −246 | −401 | 9.23×10¹⁵ |
| 900 | 10¹⁸ | −0.437 | −441 | −438 | +660 | −441 | −508 | 1.18×10¹⁶ |
| 900 | 3×10¹⁸ | −0.372 | −543 | −554 | +332 | −548 | −531 | 2.41×10¹⁶ |
| 900 | 10¹⁹ | −0.281 | −485 | −500 | −281 | −491 | −452 | 7.46×10¹⁶ |
| 900 | 3×10¹⁹ | −0.195 | −395 | −411 | −372 | −401 | −361 | 2.21×10¹⁷ |
| 900 | 10²⁰ | −0.096 | −293 | −308 | −300 | −300 | −260 | 7.27×10¹⁷ |
| 900 | 3×10²⁰ | +0.003 | −202 | −216 | −228 | −208 | −174 | 2.10×10¹⁸ |
| 900 | 10²¹ | +0.144 | −105 | −116 | −180 | −110 | −92 | 6.20×10¹⁸ |

With four different tenths of the k-points left out of the fit, the mean S at 300 K and 10¹⁹ electrons per cm³ is −359.1, −359.7, −359.0 and −358.9.

### Limits

The error bar on a Seebeck coefficient from the bands alone is its largest change when a tenth of the k-points is left out of the fit. That covers the sampling alone, and not the functional or the model. Along [0 1 2] the electrons' mass is over 3, so their motion that way would be by hopping, and band transport's values along it aren't to be believed. U − J is 2.9 eV on Mn d, as fixed by matching half of HSE06's gap in this compound; 2.9 eV on Fe d, as fixed by matching half of HSE06's gap in this compound. In the run that relaxed it, with no Hubbard term, the cell was a metal. The moments were started opposed, as in the lowest of the calculated orders that fit this cell, with a net 5 μB, and the cell ended with 6.0. That state is kept at every temperature. That parts the two spins' edges by 11 meV for holes and over 1.2 eV for electrons. Once heat disorders the moments both spins would count alike, which can double a band's effective density of states and add up to (k/e) ln 2 to the size of its Seebeck coefficient. Any open shell's filling is the one in which the run settled, and wasn't compared with others. No power factor is given. Moments that heat has disordered would scatter the carriers and change their bands, which this calculation leaves out. The holes are so heavy that they may hop, and the Seebeck coefficient of a band then doesn't apply. The bands are taken as rigid, and as they are at 0 K. Whether the crystal can be doped so far, or survives these temperatures, isn't decided here.
